# Charges and bonding: Se4Si3Cl4, polymorph S1

The nominal charges in Se4Si3Cl4 are Se +4, Si -4 and Cl -1.

It is one ordered structure, in space group P1.

Bader's analysis divides space at the surfaces across which the electron density has no gradient, so that each nucleus has a basin. The basins were found in the density of all electrons, rebuilt from the projector-augmented waves, with the weights of Yu and Trinkle in critic2. The smooth valence density was then added up in them, since a grid can't resolve the cusps at the nuclei.

The cell has 22 atoms, and these vectors in Å, which fix the axes x, y and z and all fractional coordinates: a₁ = (6.2016, -0.0029, -0.0177); a₂ = (0.0014, 8.0028, 0.0108); a₃ = (0.3261, 1.7747, 12.2885). The density is that of r²SCAN+rVV10 in VASP at 600 eV, on a 4×3×2 mesh of k-points, and is tabulated on a grid of 90×120×180 points.

```
       N       E                     dE             d eps       ncg     rms          rms(c)
DAV:   1    -0.232238718456E+03   -0.23224E+03   -0.35277E+00  2568   0.810E+00    0.466E+00
DAV:   2    -0.232177126764E+03    0.61592E-01   -0.21676E-01  2736   0.158E+00    0.311E+00
DAV:   3    -0.232178171543E+03   -0.10448E-02   -0.12903E-01  2680   0.978E-01    0.400E-01
DAV:   4    -0.232173922295E+03    0.42492E-02   -0.23124E-02  2776   0.452E-01    0.174E-01
DAV:   5    -0.232173777606E+03    0.14469E-03   -0.23688E-03  2976   0.130E-01    0.101E-01
DAV:   6    -0.232173620108E+03    0.15750E-03   -0.16434E-04  3104   0.524E-02    0.478E-02
DAV:   7    -0.232173517681E+03    0.10243E-03   -0.11419E-04  3088   0.474E-02    0.119E-02
DAV:   8    -0.232173495559E+03    0.22122E-04   -0.11370E-04  2936   0.349E-02    0.907E-03
DAV:   9    -0.232173490048E+03    0.55112E-05   -0.23491E-05  2584   0.188E-02
   1 F= -.23217349E+03 E0= -.23217349E+03  d E =-.871529E-19
```

This is critic2's table, with the atoms in order of atomic number. Volumes are in bohr³, each of 0.14818 Å³. The last column has the valence electrons in each basin, and the columns cp, ncp and mult, which label the sites, aren't used. Nor are Pop and Lap, the sums of the whole density and its Laplacian, which the cusps spoil.

```
* Integrated atomic properties
# Integrable properties 1 to 4
# Id   cp   ncp   Name  Z   mult     Volume            Pop             Lap          electrons
  1    1    1      Si   14  --   6.05806810E+01  1.17148671E+01 -3.14128000E-01  1.89495341E+00
  2    2    2      Si   14  --   6.01841860E+01  1.19696901E+01 -2.82703218E-01  1.89361846E+00
  3    3    3      Si   14  --   3.17568213E+01  1.13056548E+01  9.02156507E-02  1.09529993E+00
  4    4    4      Si   14  --   3.17563259E+01  1.08112357E+01  5.09757192E-01  1.09559775E+00
  5    5    5      Si   14  --   6.05967930E+01  1.15917584E+01 -1.16554037E-01  1.89421702E+00
  6    6    6      Si   14  --   6.02229381E+01  1.17770940E+01 -3.68052534E-01  1.89377648E+00
  7    7    7      Cl   17  --   2.36906459E+02  1.90256876E+01 -1.01506404E+00  7.73322385E+00
  8    8    8      Cl   17  --   2.30984688E+02  1.86301263E+01  4.01391323E-01  7.73209990E+00
  9    9    9      Cl   17  --   2.27598936E+02  1.77989898E+01  6.66781350E-02  7.73097552E+00
  10   10   10     Cl   17  --   2.31530271E+02  1.71797952E+01 -1.59519953E-01  7.73365059E+00
  11   11   11     Cl   17  --   2.27704881E+02  1.73232737E+01 -2.89907680E-01  7.73093658E+00
  12   12   12     Cl   17  --   2.31418405E+02  1.83152627E+01  2.68325978E-01  7.73357081E+00
  13   13   13     Cl   17  --   2.31008597E+02  1.75825569E+01 -5.96378187E-02  7.73214014E+00
  14   14   14     Cl   17  --   2.36965675E+02  1.72322328E+01  6.74559960E-01  7.73335283E+00
  15   15   15     Se   34  --   2.39416422E+02  3.35270968E+01 -1.06069269E-01  7.04234679E+00
  16   16   16     Se   34  --   2.46267690E+02  6.19178824E+01  1.53205225E+00  7.04518332E+00
  17   17   17     Se   34  --   2.39593523E+02  3.34980465E+01  1.31115776E-01  7.04270073E+00
  18   18   18     Se   34  --   2.46103826E+02  3.43463497E+01  3.27612584E-01  7.04596105E+00
  19   19   19     Se   34  --   2.49985103E+02  3.38483144E+01  5.40852452E-02  7.05135901E+00
  20   20   20     Se   34  --   2.42393563E+02  3.43475593E+01  2.45105528E-01  7.04780483E+00
  21   21   21     Se   34  --   2.42296949E+02  3.37424222E+01 -1.68984897E+00  7.04647264E+00
  22   22   22     Se   34  --   2.49904916E+02  3.94383695E+01  1.00585901E-01  7.05075801E+00
------------------------------------------------------------------------------------------------
  Sum                            4.11517765E+03  5.16924266E+02 -6.63565036E-12  1.28000000E+02
```

critic2 took 10.2 s, reading the grids included, with 16 threads (AMD EPYC).

The basins hold 128.000 of the cell's 128 valence electrons, and fill 609.81 of its 609.81 Å³. An atom's charge is the valence count that the calculation gives it, less the electrons N in its basin. Its radius is that of a sphere of the basin's volume.

| Site | Atoms | Fractional position | Valence | N | Charge (e) | Volume (Å³) | Radius (Å) |
| --- | --- | --- | --- | --- | --- | --- | --- |
| Si1 | 1 | 0.315 0.471 0.439 | 4 | 1.895 | +2.105 | 8.98 | 1.29 |
| Si2 | 1 | 0.815 0.242 0.440 | 4 | 1.894 | +2.106 | 8.92 | 1.29 |
| Si3 | 1 | 0.559 0.351 0.944 | 4 | 1.095 | +2.905 | 4.71 | 1.04 |
| Si4 | 1 | 0.901 0.829 0.069 | 4 | 1.096 | +2.904 | 4.71 | 1.04 |
| Si5 | 1 | 0.140 0.711 0.574 | 4 | 1.894 | +2.106 | 8.98 | 1.29 |
| Si6 | 1 | 0.640 0.941 0.573 | 4 | 1.894 | +2.106 | 8.92 | 1.29 |
| Se1 | 1 | 0.183 0.737 0.389 | 6 | 7.042 | -1.042 | 35.48 | 2.04 |
| Se2 | 1 | 0.679 0.000 0.389 | 6 | 7.045 | -1.045 | 36.49 | 2.06 |
| Se3 | 1 | 0.271 0.445 0.624 | 6 | 7.043 | -1.043 | 35.50 | 2.04 |
| Se4 | 1 | 0.776 0.182 0.624 | 6 | 7.046 | -1.046 | 36.47 | 2.06 |
| Se5 | 1 | 0.297 0.925 0.647 | 6 | 7.051 | -1.051 | 37.04 | 2.07 |
| Se6 | 1 | 0.796 0.694 0.645 | 6 | 7.048 | -1.048 | 35.92 | 2.05 |
| Se7 | 1 | 0.658 0.488 0.368 | 6 | 7.046 | -1.046 | 35.90 | 2.05 |
| Se8 | 1 | 0.157 0.257 0.366 | 6 | 7.051 | -1.051 | 37.03 | 2.07 |
| Cl1 | 1 | 0.924 0.867 0.905 | 7 | 7.733 | -0.733 | 35.11 | 2.03 |
| Cl2 | 1 | 0.413 0.158 0.884 | 7 | 7.732 | -0.732 | 34.23 | 2.01 |
| Cl3 | 1 | 0.046 0.608 0.126 | 7 | 7.731 | -0.731 | 33.73 | 2.00 |
| Cl4 | 1 | 0.873 0.361 0.896 | 7 | 7.734 | -0.734 | 34.31 | 2.02 |
| Cl5 | 1 | 0.414 0.572 0.887 | 7 | 7.731 | -0.731 | 33.74 | 2.00 |
| Cl6 | 1 | 0.587 0.819 0.117 | 7 | 7.734 | -0.734 | 34.29 | 2.02 |
| Cl7 | 1 | 0.047 0.022 0.129 | 7 | 7.732 | -0.732 | 34.23 | 2.01 |
| Cl8 | 1 | 0.536 0.313 0.108 | 7 | 7.733 | -0.733 | 35.11 | 2.03 |

For an error bar the charges were found again in r²SCAN with lighter settings: 500 eV, a 2×2×1 mesh, a grid of 80×96×150 points and no rVV10.

```
* Integrated atomic properties
# Integrable properties 1 to 4
# Id   cp   ncp   Name  Z   mult     Volume            Pop             Lap          electrons
  1    1    1      Si   14  --   6.07662899E+01  1.27473111E+01 -4.38699006E-01  1.90217782E+00
  2    2    2      Si   14  --   6.03264809E+01  1.26610750E+01 -5.64397357E-01  1.90112813E+00
  3    3    3      Si   14  --   3.21188823E+01  1.06219759E+01 -5.21743499E-01  1.10569398E+00
  4    4    4      Si   14  --   3.21144722E+01  1.07001838E+01 -3.34317092E-01  1.10581828E+00
  5    5    5      Si   14  --   6.07818979E+01  1.21163268E+01 -4.50438292E-01  1.90169859E+00
  6    6    6      Si   14  --   6.03675783E+01  1.21246428E+01 -5.19090655E-01  1.90164538E+00
  7    7    7      Cl   17  --   2.36555283E+02  1.80739422E+01  4.34689062E-01  7.72970503E+00
  8    8    8      Cl   17  --   2.30788836E+02  1.79124430E+01  3.34676335E-01  7.72859639E+00
  9    9    9      Cl   17  --   2.27380734E+02  1.72934144E+01  3.20137072E-01  7.72712286E+00
  10   10   10     Cl   17  --   2.31969185E+02  1.71571182E+01  7.10522237E-02  7.73217070E+00
  11   11   11     Cl   17  --   2.27480886E+02  2.06713812E+01  6.46601116E-01  7.72698552E+00
  12   12   12     Cl   17  --   2.31860584E+02  1.70518145E+01  6.15557665E-02  7.73203585E+00
  13   13   13     Cl   17  --   2.30809349E+02  1.77494847E+01 -5.39983940E-04  7.72868653E+00
  14   14   14     Cl   17  --   2.36609133E+02  1.88058956E+01  5.71782189E-01  7.72970421E+00
  15   15   15     Se   34  --   2.39077576E+02  3.34806951E+01 -2.68768981E-01  7.03692642E+00
  16   16   16     Se   34  --   2.45915574E+02  3.40332028E+01 -1.54457385E-01  7.04004058E+00
  17   17   17     Se   34  --   2.39241555E+02  3.34197571E+01 -3.81104114E-01  7.03653917E+00
  18   18   18     Se   34  --   2.45720587E+02  3.34637395E+01  4.06035808E-01  7.03974884E+00
  19   19   19     Se   34  --   2.50105471E+02  3.60760997E+01  3.01647956E-01  7.05033477E+00
  20   20   20     Se   34  --   2.42606728E+02  3.34404392E+01  5.23751288E-02  7.04655046E+00
  21   21   21     Se   34  --   2.42541985E+02  3.42918106E+01  2.08857499E-01  7.04645538E+00
  22   22   22     Se   34  --   2.50038581E+02  3.36084855E+01  2.24146209E-01  7.05023534E+00
------------------------------------------------------------------------------------------------
  Sum                            4.11517765E+03  4.87501239E+02 -3.95738997E-12  1.28000000E+02
```

critic2 took 4.8 s, reading the grids included, with 16 threads (Intel(R) Xeon(R) Processor).

Then they were found with those settings in the hybrid HSE06.

```
       N       E                     dE             d eps       ncg     rms          rms(c)
DAV:   1    -0.113413217352E+03   -0.11341E+03   -0.19564E+00   672   0.648E+00    0.238E+00
DAV:   2    -0.113428492790E+03   -0.15275E-01   -0.11776E-01   796   0.109E+00    0.240E+00
DAV:   3    -0.113422922766E+03    0.55700E-02   -0.67035E-03   792   0.256E-01    0.190E+00
DAV:   4    -0.113421112067E+03    0.18107E-02   -0.46926E-03   748   0.164E-01    0.145E+00
DAV:   5    -0.113420797159E+03    0.31491E-03   -0.15901E-03   696   0.976E-02    0.111E+00
DAV:   6    -0.113420690294E+03    0.10686E-03   -0.30985E-04   452   0.507E-02    0.842E-01
DAV:   7    -0.113420645089E+03    0.45206E-04   -0.14355E-04   408   0.366E-02    0.637E-01
DAV:   8    -0.113420632315E+03    0.12773E-04   -0.69043E-05   392   0.264E-02    0.481E-01
DAV:   9    -0.113420633883E+03   -0.15678E-05   -0.41875E-05   388   0.205E-02    0.361E-01
DAV:  10    -0.113420639772E+03   -0.58886E-05   -0.18926E-05   368   0.144E-02    0.271E-01
DAV:  11    -0.113420645888E+03   -0.61160E-05   -0.11224E-05   368   0.111E-02    0.203E-01
DAV:  12    -0.113420651032E+03   -0.51439E-05   -0.55333E-06   356   0.798E-03    0.152E-01
DAV:  13    -0.113420654967E+03   -0.39356E-05   -0.31687E-06   360   0.616E-03    0.114E-01
DAV:  14    -0.113420657847E+03   -0.28795E-05   -0.16703E-06   352   0.451E-03
   1 F= -.11342066E+03 E0= -.11342066E+03  d E =-.164022E-14
```

```
* Integrated atomic properties
# Integrable properties 1 to 4
# Id   cp   ncp   Name  Z   mult     Volume            Pop             Lap          electrons
  1    1    1      Si   14  --   6.08264569E+01  1.27610159E+01 -4.85310141E-01  1.91562429E+00
  2    2    2      Si   14  --   6.03701537E+01  1.26743864E+01 -6.18529072E-01  1.91418779E+00
  3    3    3      Si   14  --   3.26249471E+01  1.06442741E+01 -5.12861867E-01  1.12750001E+00
  4    4    4      Si   14  --   3.26202654E+01  1.07224861E+01 -3.30400264E-01  1.12762340E+00
  5    5    5      Si   14  --   6.08571243E+01  1.21306603E+01 -4.96749290E-01  1.91577395E+00
  6    6    6      Si   14  --   6.04267172E+01  1.21385780E+01 -5.14344378E-01  1.91532162E+00
  7    7    7      Cl   17  --   2.36412275E+02  1.80686756E+01  4.18183377E-01  7.72478113E+00
  8    8    8      Cl   17  --   2.30646765E+02  1.79075730E+01  3.19658299E-01  7.72411824E+00
  9    9    9      Cl   17  --   2.27243698E+02  1.72883479E+01  3.19739792E-01  7.72240986E+00
  10   10   10     Cl   17  --   2.31835178E+02  1.71518204E+01  7.25009926E-02  7.72727229E+00
  11   11   11     Cl   17  --   2.27345625E+02  2.06662949E+01  6.45354381E-01  7.72227572E+00
  12   12   12     Cl   17  --   2.31725433E+02  1.70465448E+01  5.82699804E-02  7.72714721E+00
  13   13   13     Cl   17  --   2.30665823E+02  1.77446348E+01 -2.04785378E-03  7.72420637E+00
  14   14   14     Cl   17  --   2.36469055E+02  1.88006547E+01  5.73120338E-01  7.72480511E+00
  15   15   15     Se   34  --   2.39038036E+02  3.34721223E+01 -2.05029183E-01  7.02830012E+00
  16   16   16     Se   34  --   2.45896055E+02  3.40246649E+01 -1.72327069E-01  7.03145806E+00
  17   17   17     Se   34  --   2.39193169E+02  3.34109123E+01 -3.28854615E-01  7.02765257E+00
  18   18   18     Se   34  --   2.45695094E+02  3.34549684E+01  4.85720141E-01  7.03097375E+00
  19   19   19     Se   34  --   2.50092197E+02  3.60699027E+01  3.26440337E-01  7.04397062E+00
  20   20   20     Se   34  --   2.42605290E+02  3.34340041E+01  3.12888234E-02  7.03991981E+00
  21   21   21     Se   34  --   2.42551192E+02  3.42858153E+01  2.07092136E-01  7.04028104E+00
  22   22   22     Se   34  --   2.50037099E+02  3.36027864E+01  2.09085135E-01  7.04439731E+00
------------------------------------------------------------------------------------------------
  Sum                            4.11517765E+03  4.87501124E+02 -5.34533529E-12  1.28000000E+02
```

The error bar is the root of the sum of the squares of the two changes in each element's mean. It covers the settings and the choice between these two functionals, and not the choice of how to divide space.

| Element | First run (e) | Lighter settings (e) | HSE06 (e) | ± |
| --- | --- | --- | --- | --- |
| Si | +2.372 | +2.364 | +2.347 | 0.018 |
| Se | -1.047 | -1.043 | -1.036 | 0.008 |
| Cl | -0.732 | -0.729 | -0.725 | 0.006 |

Hirshfeld's rule divides space otherwise. It shares the density at each point among the atoms in proportion to their free, neutral densities, and usually gives smaller charges. Here it was applied to the smooth valence density of the first run.

```
* Integrated atomic properties
# Integrable properties 1 to 4
# Id   cp   ncp   Name  Z   mult     Volume            Pop             Lap          electrons
  1    1    1      Si   14  --   1.42217379E+02  1.36594329E+01  1.81953729E+00  3.80289987E+00
  2    2    2      Si   14  --   1.43431724E+02  1.39151842E+01  1.83771352E+00  3.80254228E+00
  3    3    3      Si   14  --   1.62817361E+02  1.39065861E+01  3.32547575E+00  3.70646565E+00
  4    4    4      Si   14  --   1.62789339E+02  1.34119793E+01  3.37049757E+00  3.70657620E+00
  5    5    5      Si   14  --   1.42309658E+02  1.35370862E+01  1.81794362E+00  3.80289998E+00
  6    6    6      Si   14  --   1.43518319E+02  1.37223766E+01  1.83498643E+00  3.80248742E+00
  7    7    7      Cl   17  --   1.98895704E+02  1.83633125E+01 -9.12486012E-01  7.06818914E+00
  8    8    8      Cl   17  --   1.95254844E+02  1.79655328E+01 -9.09411200E-01  7.06489304E+00
  9    9    9      Cl   17  --   1.92555963E+02  1.71325869E+01 -9.09757385E-01  7.06196944E+00
  10   10   10     Cl   17  --   1.94955288E+02  1.65146839E+01 -8.81143149E-01  7.06584334E+00
  11   11   11     Cl   17  --   1.92660894E+02  1.66569400E+01 -9.00429512E-01  7.06200063E+00
  12   12   12     Cl   17  --   1.94875366E+02  1.76502208E+01 -9.01218996E-01  7.06583745E+00
  13   13   13     Cl   17  --   1.95312812E+02  1.69181045E+01 -8.96583164E-01  7.06507626E+00
  14   14   14     Cl   17  --   1.98920878E+02  1.65696908E+01 -8.83706584E-01  7.06815905E+00
  15   15   15     Se   34  --   2.04277621E+02  3.25647618E+01 -8.29357245E-01  6.09827562E+00
  16   16   16     Se   34  --   2.10172156E+02  6.09517631E+01 -8.77991503E-01  6.09722751E+00
  17   17   17     Se   34  --   2.04476873E+02  3.25353028E+01 -8.29920030E-01  6.09821621E+00
  18   18   18     Se   34  --   2.09974940E+02  3.33793582E+01 -8.37016557E-01  6.09715066E+00
  19   19   19     Se   34  --   2.09614733E+02  3.28961074E+01 -8.61124084E-01  6.11761598E+00
  20   20   20     Se   34  --   2.03282880E+02  3.33953123E+01 -8.55371081E-01  6.11420315E+00
  21   21   21     Se   34  --   2.03253562E+02  3.27913619E+01 -8.52883507E-01  6.11403650E+00
  22   22   22     Se   34  --   2.09609356E+02  3.84865810E+01 -8.67754173E-01  6.11743429E+00
------------------------------------------------------------------------------------------------
  Sum                            4.11517765E+03  5.16924266E+02 -2.69587686E-11  1.28000000E+02
```

critic2 took 11.9 s, reading the grids included, with 16 threads (AMD EPYC).

| Element | Valence | Mean N | Hirshfeld charge (e) | Bader charge (e) |
| --- | --- | --- | --- | --- |
| Si | 4 | 3.771 | +0.229 | +2.372 |
| Se | 6 | 6.107 | -0.107 | -1.047 |
| Cl | 7 | 7.065 | -0.065 | -0.732 |

The nominal charges are oxidation states that were assumed with the composition, and not calculated, so they need not be this structure's. Against them the mean Bader charges are Si +2.37 for -4 (the opposite sign), Se -1.05 for +4 (the opposite sign) and Cl -0.73 for -1 (73%).

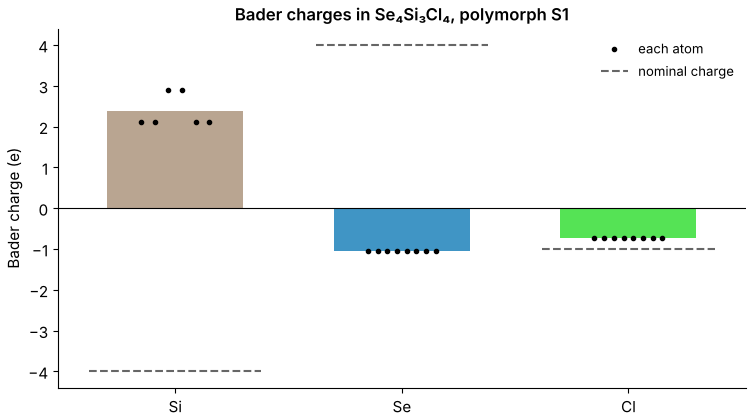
The Bader charge of each atom (dots) and each element's mean (bars), with the assumed nominal charges (dashed).

Neighbours are pairs with no third atom in the sphere that they span, and within 1.2 times either atom's nearest distance, with each distance scaled by the two covalent radii. A contact with under a fifth of the density of the densest one between the same elements is left out, as is one whose line dips twice. Along each pair's straight line the density of all electrons was interpolated, and its least value found. That lies close to the bond critical point of an unbent bond. It is low where closed shells touch, and higher where electrons are shared. Its place divides the distance into two radii.

| Pair | Distance (Å) | In the cell | Least density (e/Å³) | First radius (Å) | Second radius (Å) |
| --- | --- | --- | --- | --- | --- |
| Si3–Cl4 | 2.022 | 1 | 0.768 | 0.75 | 1.27 |
| Si3–Cl8 | 2.022 | 1 | 0.769 | 0.75 | 1.27 |
| Si4–Cl6 | 2.022 | 1 | 0.768 | 0.75 | 1.27 |
| Si4–Cl1 | 2.022 | 1 | 0.770 | 0.75 | 1.27 |
| Si3–Cl5 | 2.023 | 1 | 0.768 | 0.75 | 1.27 |
| Si4–Cl3 | 2.023 | 1 | 0.768 | 0.75 | 1.27 |
| Si3–Cl2 | 2.025 | 1 | 0.765 | 0.75 | 1.28 |
| Si4–Cl7 | 2.025 | 1 | 0.765 | 0.75 | 1.28 |
| Si2–Se7 | 2.274 | 1 | 0.637 | 0.82 | 1.46 |
| Si6–Se6 | 2.274 | 1 | 0.637 | 0.82 | 1.46 |
| Si1–Se8 | 2.276 | 1 | 0.635 | 0.82 | 1.46 |
| Si5–Se5 | 2.276 | 1 | 0.635 | 0.82 | 1.46 |
| Si1–Se3 | 2.279 | 1 | 0.634 | 0.82 | 1.46 |
| Si5–Se1 | 2.279 | 1 | 0.634 | 0.82 | 1.46 |
| Si2–Se4 | 2.282 | 1 | 0.631 | 0.82 | 1.46 |
| Si6–Se2 | 2.282 | 1 | 0.631 | 0.82 | 1.46 |
| Si1–Se7 | 2.284 | 1 | 0.630 | 0.82 | 1.46 |
| Si5–Se6 | 2.284 | 1 | 0.630 | 0.82 | 1.46 |
| Si6–Se4 | 2.285 | 1 | 0.631 | 0.82 | 1.46 |
| Si2–Se2 | 2.286 | 1 | 0.630 | 0.82 | 1.46 |
| Si1–Se1 | 2.287 | 1 | 0.629 | 0.82 | 1.46 |
| Si5–Se3 | 2.287 | 1 | 0.629 | 0.82 | 1.46 |
| Si2–Se8 | 2.288 | 1 | 0.626 | 0.82 | 1.46 |
| Si6–Se5 | 2.288 | 1 | 0.626 | 0.82 | 1.46 |

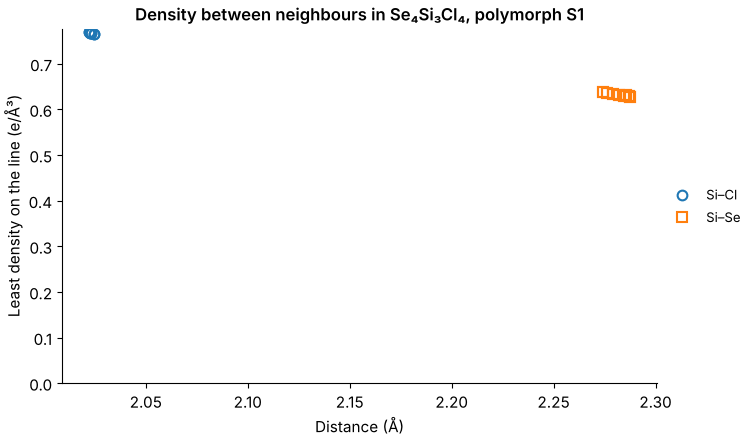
The least electron density on the straight line between each pair of neighbours, against their distance.

This is the density in e/Å³ along the densest contact of each pair of elements, against the share of the way from the first atom to the second.

| Share | Si–Cl, 2.02 Å | Si–Se, 2.27 Å |
| --- | --- | --- |
| 0.15 | 18.5 | 12 |
| 0.20 | 5.79 | 3.26 |
| 0.25 | 1.97 | 1.15 |
| 0.30 | 0.978 | 0.706 |
| 0.35 | 0.777 | 0.639 |
| 0.40 | 0.791 | 0.645 |
| 0.45 | 0.873 | 0.672 |
| 0.50 | 0.999 | 0.722 |
| 0.55 | 1.17 | 0.805 |
| 0.60 | 1.4 | 0.928 |
| 0.65 | 1.67 | 1.12 |
| 0.70 | 1.93 | 1.55 |
| 0.75 | 2.27 | 2.99 |
| 0.80 | 3.92 | 8.96 |
| 0.85 | 14.5 | 32.5 |

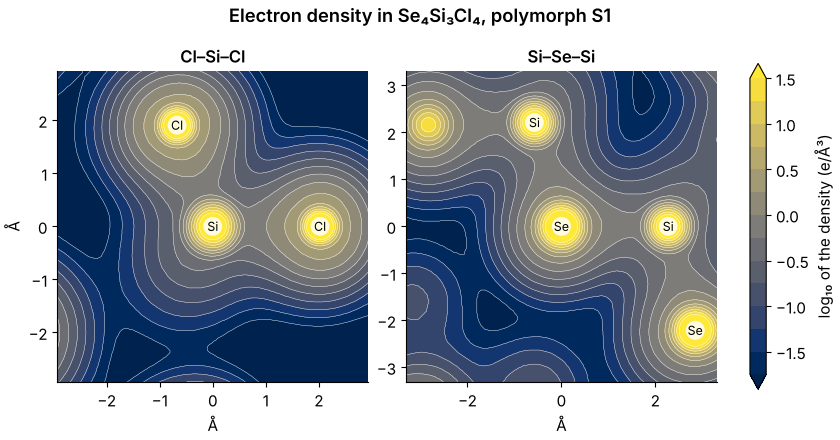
The density of all electrons in planes through Cl–Si–Cl and Si–Se–Si, with contours a quarter of a decade apart. Atoms within 0.35 Å of a plane are labelled.

The electron localisation function, ELF, is near 1 where electrons pair, 0.5 in a uniform gas, and near 0 between closed shells. It was found from the smooth valence orbitals on a grid of 40×48×80 points, so it is only qualitative near a nucleus, and means nothing inside the cores. These are its values along the same lines.

| Share | Si–Cl | Si–Se |
| --- | --- | --- |
| 0.25 | 0.60 | 0.74 |
| 0.30 | 0.76 | 0.84 |
| 0.35 | 0.83 | 0.89 |
| 0.40 | 0.87 | 0.90 |
| 0.45 | 0.88 | 0.90 |
| 0.50 | 0.87 | 0.89 |
| 0.55 | 0.87 | 0.88 |
| 0.60 | 0.85 | 0.86 |
| 0.65 | 0.83 | 0.83 |
| 0.70 | 0.78 | 0.79 |
| 0.75 | 0.67 | 0.72 |

| Pair | Mean ELF where the density is least |
| --- | --- |
| Si–Cl | 0.85 |
| Si–Se | 0.89 |

Only the outer shell of Si counts in this ELF, which raises it beside that element even where a bond is ionic. A high value there doesn't show covalent bonding.

Its maxima above 0.6 that lie over 0.45 Å from every nucleus mark bonding pairs, lone pairs, or the closed outer shell of an anion or a cation. One this close to a heavy atom can lie inside its core. In a void with almost no density the function is unreliable. Those over 0.5 Å beyond the nearest atom's covalent radius aren't listed. This is the highest beside each site.

| Nearest site | ELF | Fractional position | Distance (Å) | Next nearest | Its distance (Å) |
| --- | --- | --- | --- | --- | --- |
| Se5 | 0.94 | 0.225 0.021 0.625 | 0.90 | Si5 | 2.70 |
| Se7 | 0.94 | 0.725 0.562 0.400 | 0.87 | Si2 | 2.61 |
| Se8 | 0.94 | 0.225 0.167 0.388 | 0.85 | Si1 | 2.67 |
| Se6 | 0.94 | 0.725 0.604 0.625 | 0.91 | Si6 | 2.73 |
| Se4 | 0.94 | 0.900 0.167 0.662 | 0.91 | Si6 | 2.79 |
| Se1 | 0.94 | 0.050 0.729 0.362 | 0.90 | Si5 | 2.68 |
| Se2 | 0.94 | 0.550 0.021 0.362 | 0.88 | Si6 | 2.68 |
| Se3 | 0.94 | 0.400 0.458 0.650 | 0.88 | Si5 | 2.67 |
| Cl2 | 0.91 | 0.300 0.146 0.912 | 0.78 | Si3 | 2.37 |
| Cl6 | 0.91 | 0.525 0.896 0.088 | 0.78 | Si4 | 2.41 |
| Cl3 | 0.91 | 0.025 0.542 0.088 | 0.78 | Si4 | 2.41 |
| Cl4 | 0.91 | 0.925 0.271 0.912 | 0.79 | Si3 | 2.40 |
| Cl5 | 0.91 | 0.475 0.646 0.912 | 0.81 | Si3 | 2.39 |
| Cl7 | 0.91 | 0.000 0.104 0.100 | 0.76 | Si4 | 2.37 |
| Cl1 | 0.91 | 0.050 0.875 0.888 | 0.80 | Si4 | 2.40 |
| Cl8 | 0.91 | 0.575 0.396 0.125 | 0.76 | Si3 | 2.33 |
| Si5 | 0.90 | 0.000 0.708 0.600 | 0.92 | Se6 | 1.37 |
| Si2 | 0.90 | 0.950 0.250 0.412 | 0.89 | Se8 | 1.39 |
| Si6 | 0.90 | 0.500 0.938 0.600 | 0.92 | Se5 | 1.37 |
| Si1 | 0.90 | 0.450 0.479 0.412 | 0.89 | Se7 | 1.39 |
| Si4 | 0.87 | 0.975 0.917 0.100 | 0.96 | Cl7 | 1.06 |
| Si3 | 0.87 | 0.700 0.354 0.925 | 0.90 | Cl4 | 1.12 |

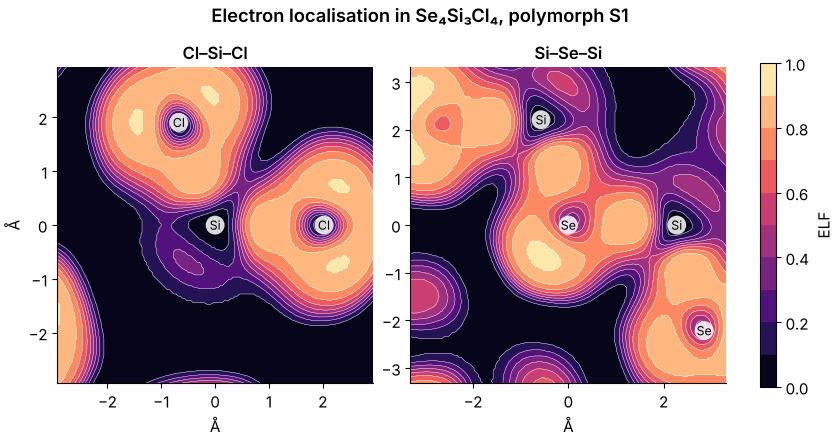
The electron localisation function of the valence electrons in planes through Cl–Si–Cl and Si–Se–Si. Atoms within 0.35 Å of a plane are labelled, and values inside their cores mean nothing. Any specks or ragged edges where the density is low are numerical noise.

VASP averages an electron's electrostatic energy in the smooth density over a small sphere round each nucleus. Between atoms of one element, a lower energy tends to bind the core electrons more tightly. It isn't a core level, which also feels exchange and correlation, and the true shape of the atom's own shells inside its sphere. So calculated core levels can split by more or less. These are VASP's values in eV, with the atoms in order of atomic number.

```
 average (electrostatic) potential at core
       1 -91.1999       2 -91.2048       3 -92.3033       4 -92.3015       5 -91.1990
       6 -91.2048       7-152.4241       8-152.4493       9-152.4403      10-152.4328
      11-152.4388      12-152.4314      13-152.4468      14-152.4258      15 -60.2447
      16 -60.2502      17 -60.2442      18 -60.2507      19 -60.2378      20 -60.2126
      21 -60.2143      22 -60.2386
```

| Site | Energy at the core (eV) | Below the element's mean (eV) | Madelung potential of the Bader charges (V) | Of the nominal charges (V) |
| --- | --- | --- | --- | --- |
| Si1 | -91.200 | -0.37 | -14.81 | +69.93 |
| Si2 | -91.205 | -0.36 | -14.87 | +70.21 |
| Si3 | -92.303 | +0.73 | -23.85 | -14.07 |
| Si4 | -92.302 | +0.73 | -23.85 | -14.07 |
| Si5 | -91.199 | -0.37 | -14.82 | +69.96 |
| Si6 | -91.205 | -0.36 | -14.88 | +70.22 |
| Se1 | -60.245 | +0.01 | +12.13 | -9.36 |
| Se2 | -60.250 | +0.01 | +12.00 | -8.84 |
| Se3 | -60.244 | +0.01 | +12.12 | -9.32 |
| Se4 | -60.251 | +0.01 | +12.01 | -8.86 |
| Se5 | -60.238 | 0.00 | +11.80 | -11.74 |
| Se6 | -60.213 | -0.02 | +12.30 | -12.45 |
| Se7 | -60.214 | -0.02 | +12.30 | -12.47 |
| Se8 | -60.239 | 0.00 | +11.81 | -11.75 |
| Cl1 | -152.424 | -0.01 | +8.14 | -27.27 |
| Cl2 | -152.449 | +0.01 | +7.74 | -24.26 |
| Cl3 | -152.440 | 0.00 | +8.25 | -25.12 |
| Cl4 | -152.433 | 0.00 | +8.29 | -27.07 |
| Cl5 | -152.439 | 0.00 | +8.24 | -25.09 |
| Cl6 | -152.431 | 0.00 | +8.29 | -27.05 |
| Cl7 | -152.447 | +0.01 | +7.74 | -24.25 |
| Cl8 | -152.426 | -0.01 | +8.15 | -27.27 |

The Madelung potentials are Ewald sums over point charges at the other nuclei. A higher one binds electrons more tightly, but it leaves out the atom's own charge and the shapes of its neighbours, so it need not follow small shifts. Their energy, E = ½ Σ qV, is -9.36 eV per atom with the Bader charges and -25.92 with the nominal ones.
